# The vibrations of TaBi6SbF40

The nominal charges in TaBi6SbF40 are Ta +5, Bi +5, Sb +5 and F -1. These are the harmonic vibrations of its low states, in a learned interatomic potential.

## S1, at 0.0 meV/atom

Harmonic phonons, in a supercell of 48 atoms: the mean frequency is 8.42 THz and the highest 22.99 THz.
This small supercell only interpolates most wave vectors, so imaginary modes in it are weak evidence of instability. They came out at q = (0.5, 0.5, 0), 2.42i THz (its cell is too large to follow); q = (0.5, 0.5, 0.5), 2.40i THz (its cell is too large to follow); q = (0, 0.5, 0.5), 2.33i THz (its cell is too large to follow); q = (0, 0.5, 0), 2.31i THz (its cell is too large to follow).
On the mesh, 5.2% of the modes came out below 0.3i THz. Imaginary modes count as real in what follows.
The zero-point energy is 53.0 meV/atom. The vibrational free energy is 7.7 meV/atom at 300 K and -256.3 at 900 K, with entropies of 3.36 and 6.39 k per atom.

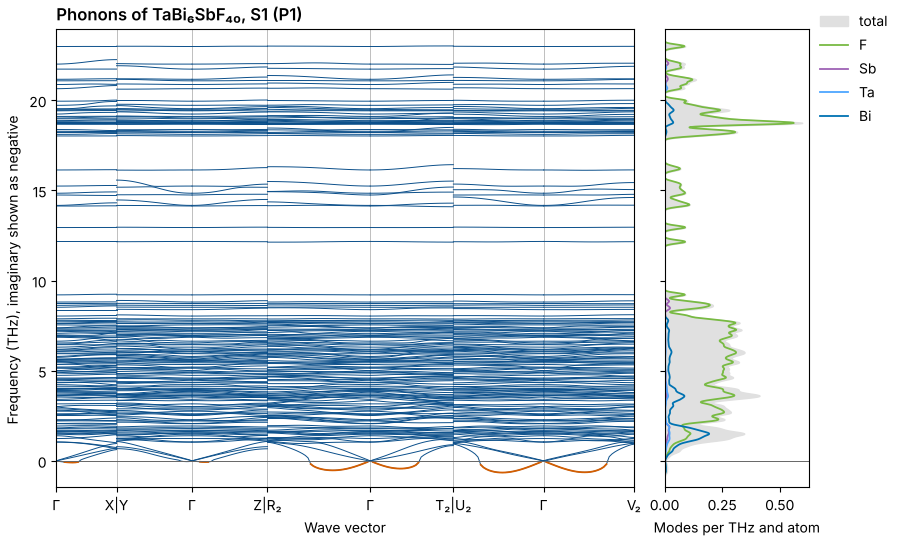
The phonon dispersion of S1, the lowest state, and its density of states by element, from finite displacements in a supercell of 384 atoms in the learned potential, with no splitting of longitudinal and transverse optical modes at Γ. A branch dips to 0.65i THz, but only where it is interpolated: at the wave vectors that the supercell holds, none is imaginary. The search's smaller supercell had given 2.42i THz at q = (0.5, 0.5, 0), which this one doesn't bear out. The top tenth of the frequency range, which ends near 23.0 THz, is 88% F by kinetic energy, and the lowest 15% of the modes are 48% F and 41% Bi.

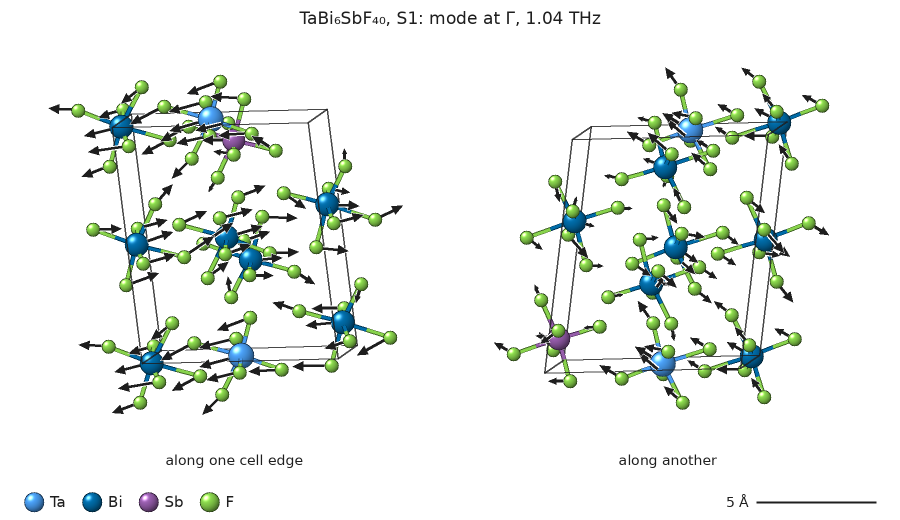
The lowest optical mode at Γ, in S1: 1.04 THz (35 cm⁻¹). By kinetic energy it is 54% Bi, 31% F and 12% Ta. The arrows give the atoms' displacements, much enlarged and seen along two edges of the cell. Those under 15% of the largest are left out.

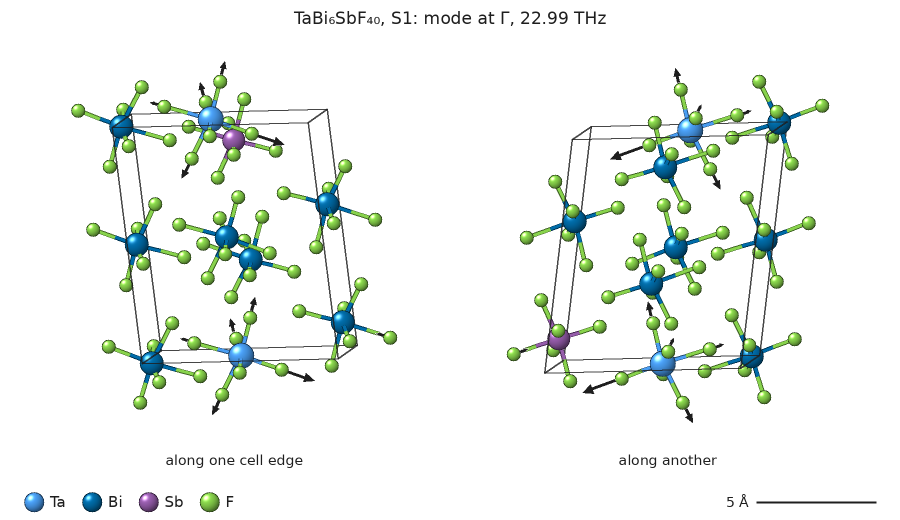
The highest mode at Γ, in S1: 22.99 THz (767 cm⁻¹). By kinetic energy it is 96% F. The arrows give the atoms' displacements, much enlarged and seen along two edges of the cell. Those under 15% of the largest are left out.

## S20, at +1.9 meV/atom

Harmonic phonons, in a supercell of 96 atoms: the mean frequency is 8.52 THz and the highest 22.95 THz.
This small supercell only interpolates most wave vectors, so imaginary modes in it are weak evidence of instability. They came out at q = (0.5, 0, 0.5), 1.15i THz (its cell is too large to follow); q = (0.5, 0, 0), 0.98i THz (its cell is too large to follow); q = (0, 0.5, 0), 0.98i THz (its cell is too large to follow); q = (0, 0.5, 0.5), 0.64i THz (its cell is too large to follow).
On the mesh, 1.0% of the modes came out below 0.3i THz. Imaginary modes count as real in what follows.
The zero-point energy is 52.9 meV/atom. The vibrational free energy is 6.5 meV/atom at 300 K and -260.1 at 900 K, with entropies of 3.41 and 6.43 k per atom.

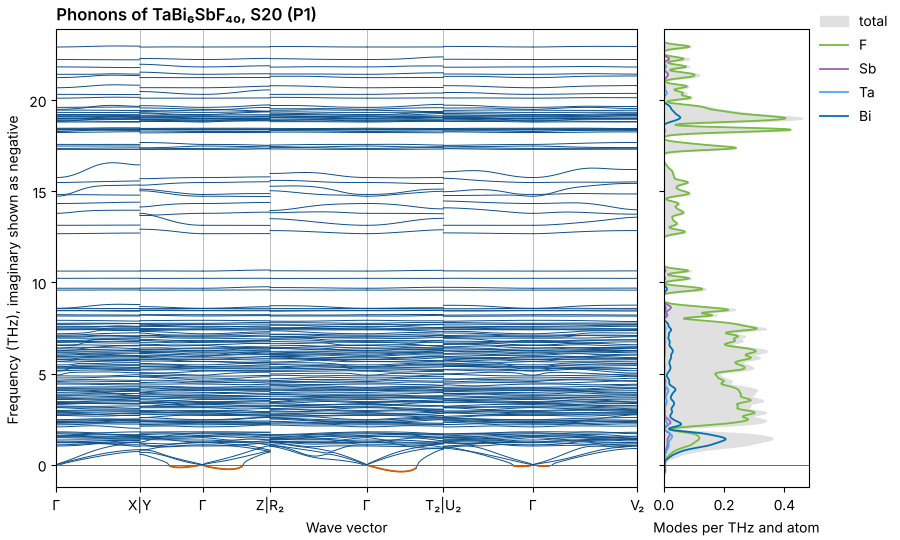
The phonon dispersion of S20, at +1.9 meV/atom, and its density of states by element, from finite displacements in a supercell of 768 atoms in the learned potential, with no splitting of longitudinal and transverse optical modes at Γ. A branch dips to 0.38i THz, but only where it is interpolated: at the wave vectors that the supercell holds, none is imaginary. The search's smaller supercell had given 1.15i THz at q = (0.5, 0, 0.5), which this one doesn't bear out. The top tenth of the frequency range, which ends near 23.0 THz, is 88% F by kinetic energy, and the lowest 15% of the modes are 45% Bi and 43% F.

## S30, at +2.7 meV/atom

Harmonic phonons, in a supercell of 96 atoms: the mean frequency is 8.49 THz and the highest 23.05 THz.
This small supercell only interpolates most wave vectors, so imaginary modes in it are weak evidence of instability. They came out at q = (0.5, 0, 0.5), 1.58i THz (its cell is too large to follow); q = (0, 0.5, 0.5), 1.49i THz (its cell is too large to follow); q = (0, 0, 0.5), 1.47i THz (its cell is too large to follow); q = (0.5, 0.5, 0.5), 1.29i THz (its cell is too large to follow).
On the mesh, 2.4% of the modes came out below 0.3i THz. Imaginary modes count as real in what follows.
The zero-point energy is 52.9 meV/atom. The vibrational free energy is 5.9 meV/atom at 300 K and -261.9 at 900 K, with entropies of 3.43 and 6.46 k per atom.

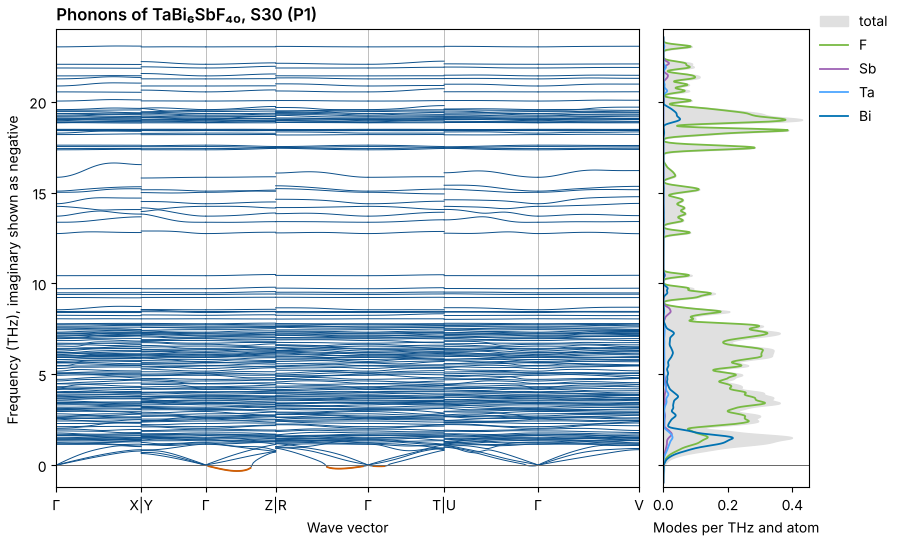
The phonon dispersion of S30, at +2.7 meV/atom, and its density of states by element, from finite displacements in a supercell of 768 atoms in the learned potential, with no splitting of longitudinal and transverse optical modes at Γ. A branch dips to 0.33i THz, but only where it is interpolated: at the wave vectors that the supercell holds, none is imaginary. The search's smaller supercell had given 1.58i THz at q = (0.5, 0, 0.5), which this one doesn't bear out. The top tenth of the frequency range, which ends near 23.1 THz, is 88% F by kinetic energy, and the lowest 15% of the modes are 45% F and 45% Bi.
